# Isotope shifts of the vibrations: La2GaCu10Si5Sb6, polymorph F1-2

La2GaCu10Si5Sb6 is treated as an alloy, with no charges.

The modes are from r²SCAN+rVV10, in our DFT code. The log of the vibrations tells of the occupations.

Changing an isotope changes the masses and leaves the force constants alone, so the shifts show which atoms each line belongs to. The dynamical matrix was built again from the force constants that were calculated for the vibrations at Γ, with each of the elements below in turn given another mass, and modes were paired by the overlap of their eigenvectors. A star marks a pair whose squared overlap is under 0.7, where the new mass mixes neighbouring modes and the shift means little. The masses are physical constants.

| Element | Usual mass (amu) | Substituted mass (amu) |
| --- | --- | --- |
| Si | 28.085 | 29.974 |
| Cu | 63.546 | 64.928 |
| Ga | 69.723 | 70.925 |
| Sb | 121.760 | 122.904 |

| cm⁻¹ | Symmetry | Si's share (%), and shift with ³⁰Si (cm⁻¹) | Cu's share (%), and shift with ⁶⁵Cu (cm⁻¹) | Ga's share (%), and shift with ⁷¹Ga (cm⁻¹) | Sb's share (%), and shift with ¹²³Sb (cm⁻¹) |
| --- | --- | --- | --- | --- | --- |
| 37.4 | A | 3, -0.04 | 29, -0.12 | 4, -0.01 | 55, -0.10 |
| 39.4 | A | 3, -0.05 | 28, -0.12 | 2, -0.01 | 57, -0.11 |
| 41.5 | A | 5, -0.07 | 30, -0.13 | 3, -0.01 | 43, -0.08 |
| 42.2 | A | 4, -0.06 | 32, -0.14 | 5, -0.02 | 51, -0.10 |
| 49.6 | A | 4, -0.07 | 37, -0.20 | 2, -0.01 | 42, -0.10 |
| 50.9 | A | 1, -0.01 | 9, -0.05 | 5, -0.02 | 74, -0.18 |
| 54.0 | A | 2, -0.03 | 14, -0.09 | 18, -0.09 | 47, -0.12 |
| 55.0 | A | 6, -0.11 | 31, -0.18 | 9, -0.04 | 46, -0.12 |
| 63.6 | A | 2, -0.05 | 38, -0.26 | 1, -0.01 | 43, -0.13 |
| 64.5 | A | 3, -0.06 | 35, -0.25 | 2, -0.01 | 52, -0.16 |
| 66.2 | A | 1, -0.03 | 30, -0.21 | 3, -0.02 | 57, -0.18 |
| 68.1 | A | 3, -0.07 | 27, -0.20 | 1, 0.00 | 50, -0.16 |
| 68.7 | A | 5, -0.11 | 25, -0.18 | 3, -0.02 | 66, -0.21 |
| 71.2 | A | 3, -0.07 | 44, -0.34 | 3, -0.02 | 43, -0.15 |
| 72.7 | A | 2, -0.06 | 27, -0.22 | 9, -0.06 | 50, -0.17 |
| 72.9 | A | 1, -0.03 | 23, -0.17 | 3, -0.02 | 57, -0.19 |
| 74.8 | A | 6, -0.15 | 34, -0.27 | 4, -0.03 | 39, -0.14 |
| 75.5 | A | 2, -0.06 | 34, -0.27 | 8, -0.05 | 49, -0.17 |
| 75.9 | A | 3, -0.08 | 29, -0.24 | 5, -0.03 | 53, -0.19 |
| 77.5 | A | 3, -0.08 | 29, -0.24 | 2, -0.01 | 54, -0.20 |
| 77.9 | A | 5, -0.12 | 26, -0.22 | 2, -0.01 | 45, -0.16 |
| 80.2 | A | 5, -0.12 | 34, -0.30 | 1, -0.01 | 48, -0.18 |
| 80.8 | A | 5, -0.15 | 32, -0.28 | 3, -0.02 | 47, -0.18 |
| 83.4 | A | 3, -0.09 | 24, -0.23 | 5, -0.04 | 42, -0.16 |
| 84.1 | A | 3, -0.09 | 46, -0.41 | 4, -0.03 | 41, -0.16 |
| 85.6 | A | 3, -0.08 | 28, -0.26 | 0, 0.00 | 53, -0.21 |
| 86.2 | A | 1, -0.04 | 32, -0.30 | 5, -0.04 | 52, -0.21 |
| 87.2 | A | 4, -0.10 | 33, -0.31 | 3, -0.03 | 39, -0.16 |
| 88.6 | A | 3, -0.09 | 26, -0.26 | 1, -0.01 | 46, -0.19 |
| 89.7 | A | 3, -0.10 | 53, -0.50 | 2, -0.02 | 39, -0.16 |
| 90.8 | A | 1, -0.04 | 29, -0.29 | 3, -0.02 | 44, -0.19 |
| 92.0 | A | 3, -0.10 | 25, -0.25 | 4, -0.03 | 43, -0.19 |
| 92.8 | A | 2, -0.05 | 23, -0.23 | 2, -0.02 | 58, -0.25 |
| 95.7 | A | 3, -0.10 | 40, -0.41 | 9, -0.07 | 33, -0.15 |
| 97.3 | A | 2, -0.07 | 31, -0.34 | 4, -0.03 | 43, -0.20 |
| 98.3 | A | 2, -0.08 | 40, -0.42 | 1, -0.01 | 48, -0.22 |
| 99.0 | A | 2, -0.06 | 32, -0.33 | 1, 0.00 | 42, -0.19 |
| 100.4 | A | 3, -0.10 | 54, -0.58 | 4, -0.03 | 27, -0.13 |
| 102.0 | A | 4, -0.14 | 48, -0.53 | 2, -0.02 | 33, -0.16 |
| 105.4 | A | 3, -0.11 | 47, -0.54 | 1, -0.01 | 31, -0.15 |
| 106.2 | A | 5, -0.17 | 47, -0.55 | 1, -0.01 | 24, -0.12 |
| 108.1 | A | 2, -0.06 | 22, -0.26 | 0, 0.00 | 29, -0.15 |
| 109.4 | A | 3, -0.10 | 61, -0.73 | 2, -0.02 | 25, -0.13 |
| 110.5 | A | 2, -0.08 | 48, -0.57 | 3, -0.03 | 24, -0.12 |
| 111.5 | A | 2, -0.08 | 35, -0.47 | 6, -0.06 | 30, -0.16 |
| 112.1 | A | 2, -0.09 | 43, -0.57 | 1, -0.01 | 19, -0.10 |
| 112.9 | A | 4, -0.16 | 64, -0.68 | 4, -0.04 | 16, -0.08 |
| 114.1 | A | 4, -0.15 | 63, -0.73 | 1, -0.01 | 20, -0.10 |
| 114.9 | A | 6, -0.25 | 40, -0.50 | 2, -0.02 | 35, -0.18 |
| 117.0 | A | 2, -0.10 | 41, -0.32* | 1, -0.01 | 14, -0.08 |
| 117.0 | A | 2, -0.09 | 60, -0.95* | 2, -0.02 | 14, -0.07 |
| 118.6 | A | 5, -0.19 | 63, -0.81 | 4, -0.04 | 20, -0.11 |
| 119.6 | A | 3, -0.12 | 44, -0.56 | 3, -0.03 | 26, -0.15 |
| 122.5 | A | 3, -0.11 | 58, -0.80 | 1, -0.01 | 29, -0.17 |
| 122.9 | A | 5, -0.24 | 53, -0.69 | 2, -0.02 | 21, -0.12 |
| 124.3 | A | 4, -0.17 | 42, -0.56 | 4, -0.04 | 23, -0.13 |
| 125.7 | A | 6, -0.36 | 72, -0.98 | 9, -0.10 | 9, -0.06 |
| 126.2 | A | 8, -0.28 | 69, -0.92 | 4, -0.04 | 15, -0.08 |
| 127.5 | A | 7, -0.31 | 60, -0.85 | 2, -0.03 | 22, -0.13 |
| 128.3 | A | 5, -0.22 | 62, -0.85 | 2, -0.02 | 19, -0.11 |
| 129.3 | A | 6, -0.24 | 60, -0.80 | 2, -0.02 | 23, -0.13 |
| 130.5 | A | 6, -0.26 | 68, -0.94 | 1, -0.02 | 20, -0.12 |
| 132.6 | A | 3, -0.16 | 69, -0.99 | 1, -0.01 | 17, -0.11 |
| 133.6 | A | 2, -0.12 | 68, -0.97 | 0, 0.00 | 24, -0.15 |
| 134.7 | A | 4, -0.17 | 57, -0.82 | 3, -0.03 | 20, -0.13 |
| 136.0 | A | 9, -0.44 | 70, -1.02 | 1, -0.02 | 13, -0.08 |
| 137.4 | A | 3, -0.17 | 48, -0.73 | 23, -0.28 | 16, -0.11 |
| 138.8 | A | 7, -0.36 | 74, -1.10 | 1, -0.02 | 14, -0.09 |
| 139.5 | A | 3, -0.14 | 63, -0.97 | 6, -0.08 | 22, -0.15 |
| 140.4 | A | 3, -0.12 | 65, -0.96 | 10, -0.11 | 17, -0.11 |
| 142.1 | A | 11, -0.56 | 63, -0.95 | 2, -0.02 | 20, -0.13 |
| 143.6 | A | 5, -0.28 | 69, -1.07 | 1, -0.01 | 18, -0.12 |
| 144.2 | A | 4, -0.22 | 60, -0.94 | 4, -0.05 | 24, -0.16 |
| 144.9 | A | 2, -0.08 | 55, -0.84 | 8, -0.10 | 24, -0.16 |
| 146.9 | A | 3, -0.19 | 60, -0.95 | 10, -0.12 | 20, -0.14 |
| 147.8 | A | 3, -0.15 | 67, -1.06 | 2, -0.03 | 25, -0.17 |
| 148.9 | A | 6, -0.36 | 59, -0.92 | 2, -0.03 | 17, -0.12 |
| 150.8 | A | 12, -0.77 | 59, -1.01 | 2, -0.03 | 20, -0.15 |
| 151.0 | A | 3, -0.10 | 58, -0.87 | 2, -0.03 | 28, -0.19 |
| 153.3 | A | 14, -0.89 | 53, -0.88 | 3, -0.04 | 26, -0.19 |
| 154.9 | A | 16, -0.66 | 64, -1.08 | 3, -0.03 | 14, -0.10 |
| 155.6 | A | 11, -0.59 | 66, -1.08 | 2, -0.03 | 16, -0.11 |
| 156.5 | A | 3, -0.15 | 54, -0.91 | 10, -0.15 | 27, -0.20 |
| 158.0 | A | 4, -0.20 | 63, -1.06 | 4, -0.06 | 26, -0.19 |
| 160.7 | A | 2, -0.13 | 47, -0.80 | 15, -0.20 | 31, -0.23 |
| 163.1 | A | 5, -0.58* | 64, -1.18 | 8, -0.12 | 20, -0.16 |
| 163.5 | A | 12, -0.51* | 49, -0.87 | 19, -0.27 | 19, -0.14 |
| 164.0 | A | 6, -0.40 | 62, -1.03 | 4, -0.05 | 26, -0.19 |
| 165.5 | A | 7, -0.17 | 68, -1.23 | 4, -0.07 | 19, -0.15 |
| 167.2 | A | 28, -2.91* | 38, -0.68 | 10, -0.15 | 22, -0.20 |
| 167.9 | A | 15, -0.30 | 46, -0.83 | 1, -0.01 | 35, -0.25 |
| 170.9 | A | 18, -1.22* | 36, -0.84 | 24, -0.39 | 19, -0.16 |
| 171.2 | A | 4, -0.27 | 40, -0.59 | 9, -0.06 | 43, -0.35 |
| 172.0 | A | 29, -1.01* | 41, -0.76* | 1, -0.01 | 24, -0.20 |
| 172.7 | A | 12, -0.57 | 70, -1.23* | 2, -0.02 | 15, -0.11 |
| 175.9 | A | 33, -1.62 | 49, -0.89 | 3, -0.04 | 14, -0.11 |
| 179.3 | A | 13, -0.79 | 60, -1.17 | 9, -0.13 | 19, -0.16 |
| 180.2 | A | 9, -0.56 | 74, -1.41 | 2, -0.03 | 15, -0.12 |
| 181.4 | A | 21, -1.31 | 59, -1.14 | 4, -0.06 | 15, -0.13 |
| 182.6 | A | 1, -0.09 | 68, -1.32 | 0, 0.00 | 30, -0.26 |
| 184.0 | A | 17, -1.02 | 70, -1.37 | 2, -0.03 | 11, -0.10 |
| 184.8 | A | 4, -0.25 | 67, -1.32 | 1, -0.01 | 28, -0.24 |
| 185.2 | A | 2, -0.12 | 63, -1.23 | 1, -0.01 | 33, -0.28 |
| 185.9 | A | 8, -0.46 | 65, -1.27 | 9, -0.13 | 18, -0.15 |
| 191.3 | A | 7, -0.53 | 79, -1.62 | 0, 0.00 | 14, -0.13 |
| 193.9 | A | 3, -0.02 | 56, -1.15 | 0, 0.00 | 41, -0.38 |
| 194.5 | A | 41, -2.55 | 52, -1.08 | 0, -0.01 | 6, -0.05 |
| 196.4 | A | 20, -1.65 | 43, -0.89 | 1, -0.02 | 34, -0.32 |
| 198.8 | A | 35, -1.64* | 51, -1.08 | 1, -0.01 | 12, -0.11 |
| 199.8 | A | 46, -2.99* | 50, -1.05 | 0, -0.01 | 4, -0.04 |
| 204.4 | A | 16, -0.91 | 61, -1.33 | 0, 0.00 | 22, -0.21 |
| 209.3 | A | 3, -0.27 | 60, -1.33 | 10, -0.18 | 26, -0.25 |
| 213.8 | A | 9, -1.65* | 55, -1.27 | 11, -0.19 | 25, -0.25 |
| 217.6 | A | 52, -2.56* | 19, -0.43 | 14, -0.27 | 13, -0.13 |
| 222.5 | A | 56, -3.88 | 41, -0.97 | 0, 0.00 | 3, -0.03 |
| 225.0 | A | 65, -4.53 | 34, -0.82 | 0, 0.00 | 1, -0.01 |
| 230.8 | A | 68, -4.96 | 29, -0.69 | 2, -0.05 | 1, -0.01 |
| 234.8 | A | 11, -0.71 | 30, -0.75 | 53, -1.04 | 5, -0.06 |
| 236.9 | A | 4, -0.32 | 29, -0.73 | 60, -1.19 | 6, -0.06 |
| 252.6 | A | 60, -4.64 | 40, -1.06 | 0, 0.00 | 0, 0.00 |
| 254.2 | A | 84, -6.86 | 16, -0.42 | 0, -0.01 | 1, -0.01 |
| 265.8 | A | 80, -6.69 | 20, -0.56 | 0, 0.00 | 0, 0.00 |
| 267.5 | A | 75, -6.30 | 25, -0.70 | 0, 0.00 | 0, 0.00 |
| 282.2 | A | 84, -7.52 | 16, -0.47 | 0, 0.00 | 0, 0.00 |
| 298.6 | A | 94, -8.96 | 6, -0.19 | 0, 0.00 | 0, 0.00 |
| 301.4 | A | 80, -7.69 | 20, -0.63 | 0, 0.00 | 0, 0.00 |
| 309.7 | A | 86, -8.45 | 12, -0.38 | 0, 0.00 | 3, -0.04 |
| 314.1 | A | 95, -9.50 | 5, -0.17 | 0, 0.00 | 0, 0.00 |
| 319.0 | A | 93, -9.51 | 6, -0.19 | 0, 0.00 | 0, 0.00 |
| 328.2 | A | 88, -9.19 | 12, -0.43 | 0, 0.00 | 0, 0.00 |
| 328.7 | A | 83, -8.68 | 16, -0.54 | 0, 0.00 | 1, -0.01 |
| 331.3 | A | 93, -9.88 | 6, -0.23 | 0, 0.00 | 0, 0.00 |
| 338.2 | A | 91, -9.87 | 9, -0.31 | 0, 0.00 | 0, 0.00 |
| 341.7 | A | 94, -10.28 | 6, -0.20 | 0, 0.00 | 0, 0.00 |
| 348.1 | A | 82, -9.13 | 16, -0.61 | 0, 0.00 | 1, -0.01 |
| 352.3 | A | 94, -10.60 | 6, -0.22 | 0, 0.00 | 0, 0.00 |
| 355.3 | A | 94, -10.70 | 6, -0.22 | 0, 0.00 | 0, 0.00 |
| 373.7 | A | 99, -11.82 | 1, -0.05 | 0, 0.00 | 0, 0.00 |
| 374.5 | A | 98, -11.72 | 2, -0.08 | 0, 0.00 | 0, 0.00 |
| 387.2 | A | 98, -12.17 | 2, -0.07 | 0, 0.00 | 0, 0.00 |
| 392.3 | A | 99, -12.39 | 1, -0.05 | 0, 0.00 | 0, 0.00 |

For a small change of mass, or a mode that the element dominates, and unless the mode mixes with a near one of its own symmetry, a shift is close to ω[√(1 − s(1 − m/m′)) − 1], where m and m′ are the two masses and s is the element's share of the kinetic energy. That is exact for a diatomic molecule, and for any mode to first order in the change of mass. For the mode at 392 cm⁻¹ (A) with ³⁰Si that is 392.3 × [√(1 − 0.987 × 0.0630) − 1] = -12.39 cm⁻¹, against -12.39 from the whole matrix. The shifts are harmonic, and leave out the change of volume and the disorder of a mixture of isotopes.

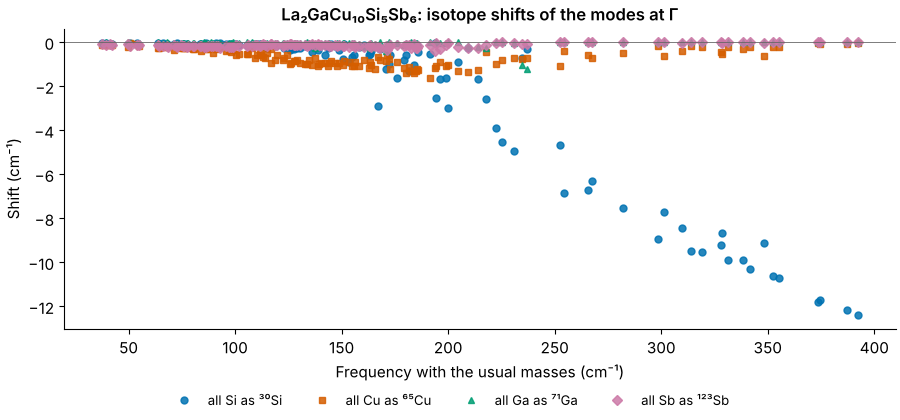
How far each real mode at Γ of polymorph F1-2 of La2GaCu10Si5Sb6 moves when all atoms of one element are given another isotope's mass.
